# The orderings of AcV9Sn2 on framework F1

AcV9Sn2 is treated as an alloy, with no charges. This lists ways in which its elements can be arranged on one framework, each relaxed, atoms and cell together. These energies come from the open learned potential PET-OMat (pet-omat-s v1.0.0), an open potential that learned PBE, not from DFT, and are for static structures at zero pressure.

Framework F1 was taken from state S13. In its cell of 36 atoms, V and Sn share sites, which gives 1107568 arrangements. With the shared sites taken as alike it has space group P3m1, and 6 symmetry operations map the cell on itself. 511 distinct ones were relaxed. A lattice cluster expansion proposed most of them, by importance sampling, but every energy is the potential's own. In 184 the atoms left the framework as they relaxed.

The mean cell, in Å and degrees: a 4.387, b 4.387, c 38.790, α 90.0, β 90.0, γ 120.0
Its other atoms, in fractional coordinates:
Ac 0.666 0.333 0.161
Ac 0.667 0.334 0.503
Ac 0.667 0.334 0.834
The shared sites:
1 0.332 0.666 0.240
2 0.334 0.667 0.040
3 0.333 0.666 0.304
4 0.333 0.667 0.105
5 0.999 0.999 0.219
6 0.000 0.000 0.019
7 0.999 0.000 0.284
8 0.000 0.000 0.086
9 0.667 0.334 0.996
10 0.666 0.333 0.257
11 0.667 0.334 0.067
12 0.667 0.334 0.603
13 0.999 0.999 0.358
14 0.334 0.667 0.649
15 0.001 0.001 0.433
16 0.000 0.000 0.561
17 0.333 0.666 0.371
18 0.000 0.000 0.625
19 0.332 0.666 0.438
20 0.666 0.333 0.329
21 0.333 0.667 0.580
22 0.666 0.333 0.401
23 0.333 0.667 0.906
24 0.334 0.667 0.715
25 0.334 0.667 0.974
26 0.334 0.667 0.778
27 0.000 0.000 0.891
28 0.001 0.000 0.692
29 0.000 0.001 0.953
30 0.000 0.000 0.764
31 0.667 0.333 0.671
32 0.667 0.334 0.927
33 0.667 0.333 0.742

Each line gives the elements on the shared sites in that order, the space group before relaxing if it isn't P1, the number of arrangements that symmetry makes the same as this one, the relaxed volume in Å³/atom, and the energy in meV per atom above the lowest state of AcV9Sn2 that the search found. These are the 100 lowest of the 511, in no order.

V V V Sn Sn V V V V V V V V V V Sn V V Sn V V V Sn V V V V V V Sn V V V, P3m1, ×1, 18.17, +70.2
V V V Sn V V V V V V V V V V V Sn V V Sn V V V V V V Sn Sn V V V V V Sn, P3m1, ×1, 18.12, +64.6
V V V Sn Sn V V V V V V V V V Sn Sn V V Sn V V V V V V V Sn V V V V V V, P3m1, ×1, 18.23, +75.6
V V V Sn Sn V V V Sn V V V V V V Sn V V V V V V V V V Sn Sn V V V V V V, P3m1, ×1, 18.05, +51.8
V V V Sn Sn V V V V V V V V V V Sn V V Sn V V V V V V Sn V V V Sn V V V, P3m1, ×1, 18.24, +68.4
V V V Sn Sn V V V V V V V V V V Sn V V Sn V V V V V V Sn Sn V V V V V V, P3m1, ×1, 18.09, +0.1
V V V Sn Sn V V V Sn V V V V V V Sn V V Sn V V V V V V Sn V V V V V V V, P3m1, ×1, 18.05, +49.5
V V V Sn Sn V V V V V V V V V V Sn V V Sn V V V V V V V Sn Sn V V V V V, P3m1, ×1, 18.05, +53.9
V V V Sn Sn V V V V V V V V V V V V V Sn V Sn V V V V Sn Sn V V V V V V, P3m1, ×1, 18.14, +35.6
Sn V V Sn V V V V V V V V V V V Sn V V Sn V V V Sn V V Sn V V V V V V V, P3m1, ×1, 18.14, +70.3
V V V V Sn Sn V V V V V V V V V Sn V V Sn V V V V V V Sn Sn V V V V V V, P3m1, ×1, 18.05, +53.9
V V V Sn Sn V V V V V Sn V V V V Sn V V Sn V V V V V V Sn V V V V V V V, P3m1, ×1, 18.13, +64.8
V Sn V Sn Sn V V V V V V V V V V Sn V V Sn V V V V V V V Sn V V V V V V, P3m1, ×1, 18.05, +64.6
V V V Sn Sn V V V Sn V V V V V V V V V Sn V V V V V V V Sn V V Sn V V V, P3m1, ×1, 18.09, +83.8
V V V Sn Sn V V V V V V V V V V Sn Sn V V V V V V V V Sn Sn V V V V V V, P3m1, ×1, 18.08, +61.4
V V V Sn Sn V V V V V V V V V V Sn Sn V Sn V V V V V V Sn V V V V V V V, P3m1, ×1, 18.05, +65.0
V V V V Sn V V V V V V V V V V Sn V V Sn V V V V V V Sn Sn V V V V Sn V, P3m1, ×1, 18.13, +64.3
V V V V V V V Sn V V V V V V V Sn V V Sn Sn V V V V V Sn Sn V V V V V V, P3m1, ×1, 18.01, +89.4
V V V Sn Sn V V V V V V V V V V Sn V V V Sn V V V V V Sn Sn V V V V V V, P3m1, ×1, 18.05, +48.9
V V V Sn Sn V V V V V V V V V V V V V Sn V V V V V V Sn Sn Sn V V V V V, P3m1, ×1, 18.06, +61.8
V V V Sn Sn V V V V Sn V V V V V Sn V V Sn V V V V V V Sn V V V V V V V, P3m1, ×1, 18.11, +64.5
Sn V V Sn V V V V V V V V V V V Sn V V V V V V V V V Sn Sn Sn V V V V V, P3m1, ×1, 18.09, +93.4
V V V Sn Sn V V V V V V V Sn V V Sn V V V V V V V V V Sn Sn V V V V V V, P3m1, ×1, 18.05, +53.9
V V V Sn Sn V V Sn V V V V V V V Sn V V Sn V V V V V V V Sn V V V V V V, P3m1, ×1, 18.24, +75.7
V V V V Sn V V V V V V V V V V Sn V V Sn V V V V V Sn Sn Sn V V V V V V, P3m1, ×1, 18.05, +61.4
V V V V Sn V V V V V V Sn V V V Sn V V Sn V V V V V V Sn Sn V V V V V V, P3m1, ×1, 18.11, +64.1
V V V V Sn V V Sn V V V Sn V V Sn V V V V V V V Sn V V Sn V V V V V V V, P3m1, ×1, 18.04, +83.2
V V V Sn Sn V V V V V V V V V V Sn V V Sn Sn V V V V V V Sn V V V V V V, P3m1, ×1, 18.04, +51.8
V V V Sn Sn V V V V V V V Sn V V Sn V V Sn V V V V V V V Sn V V V V V V, P3m1, ×1, 18.02, +60.2
Sn V V Sn V V V V V V V V V V V Sn V V Sn V V V V V V Sn Sn V V V V V V, P3m1, ×1, 18.14, +35.6
V V V V Sn V V Sn V V V V V V V V V V V V Sn V Sn V Sn V V V V Sn V V V, P3m1, ×1, 18.03, +65.1, left the framework
V Sn V Sn Sn V V V V V V V V V V Sn V V Sn V V V V V V Sn V V V V V V V, P3m1, ×1, 18.05, +63.4
V V V Sn Sn V V V V V V V V V V Sn V V Sn V V Sn V V V V Sn V V V V V V, P3m1, ×1, 18.11, +64.1
V V V Sn Sn V V V V V V V V V V Sn V V V V V V V Sn V Sn Sn V V V V V V, P3m1, ×1, 18.06, +64.6
V V V V Sn V V V V V V V V Sn V Sn V V Sn V V V V V V Sn Sn V V V V V V, P3m1, ×1, 18.02, +60.2
V V V Sn Sn V V V V V V V V V Sn V V V V V Sn V V V V Sn Sn V V V V V V, P3m1, ×1, 18.17, +70.2
V V V Sn V V V V V V V V V V V Sn V V Sn V V V V V V Sn Sn V Sn V V V V, P3m1, ×1, 18.05, +64.9
V V V Sn Sn V V V V V V V V V V V V Sn Sn V V V V V V Sn Sn V V V V V V, P3m1, ×1, 18.08, +61.5
V V V Sn Sn V V Sn V V V V V V V Sn V V Sn V V V V V V Sn V V V V V V V, P3m1, ×1, 18.24, +74.1
V V V Sn Sn V V V V V V V V V V Sn V V Sn V V V V Sn V Sn V V V V V V V, P3m1, ×1, 18.05, +64.7
V V V Sn Sn V V V V V V V V V V Sn Sn V Sn V V V V V V V Sn V V V V V V, P3m1, ×1, 18.05, +64.5
V V V V Sn V V V V V V V V V V Sn V V Sn V V V V V V Sn Sn V V V V V Sn, P3m1, ×1, 18.11, +64.1
V V V Sn Sn V V V V Sn V V V V V Sn V V Sn V V V V V V V Sn V V V V V V, P3m1, ×1, 18.11, +64.1
V V V Sn Sn V V V V V V V V V V V V V Sn V V Sn V V V Sn Sn V V V V V V, P3m1, ×1, 18.11, +63.9
V V V Sn V V V V V V V Sn V V V Sn V V Sn V V V V V V Sn Sn V V V V V V, P3m1, ×1, 18.11, +64.5
V V V Sn Sn V V V V V Sn V V V V V V V Sn V V V V V V Sn Sn V V V V V V, P3m1, ×1, 18.11, +64.6
V V V Sn Sn V V V V V V V V V V Sn V V Sn V V V V V V V Sn V V Sn V V V, P3m1, ×1, 18.14, +35.4
V V V Sn Sn V V V V V V V V V V Sn V V V V V V Sn V V Sn Sn V V V V V V, P3m1, ×1, 18.24, +76.0
V V V Sn V Sn V V V V V V V V V Sn V V Sn V V V V V V Sn Sn V V V V V V, P3m1, ×1, 18.02, +60.9
V V V Sn Sn V V V V V V V V V V Sn V Sn Sn V V V V V V V Sn V V V V V V, P3m1, ×1, 18.05, +62.8
V V V Sn V V V V V V V V V V V Sn V V Sn V V V V V V Sn Sn V V V Sn V V, P3m1, ×1, 18.04, +52.2
V V V Sn Sn V V V V V V V V V V Sn V V Sn V V V Sn V V Sn V V V V V V V, P3m1, ×1, 18.14, +35.6
V V V Sn Sn V V V V V V V V V V V Sn V Sn V V V V V V Sn Sn V V V V V V, P3m1, ×1, 18.05, +64.7
V V V Sn Sn V V V V V V V V V V Sn V V Sn V V V V V V Sn V Sn V V V V V, P3m1, ×1, 18.02, +60.9
V V V Sn Sn V V V V V V V V V Sn Sn V V V V V V V V V Sn Sn V V V V V V, P3m1, ×1, 18.14, +35.4
Sn V V Sn Sn V V V V V V V V V V Sn V V Sn V V V V V V Sn V V V V V V V, P3m1, ×1, 18.24, +76.3
V Sn V Sn V V V V V V V V V V V Sn V V Sn V V V V V V Sn Sn V V V V V V, P3m1, ×1, 18.05, +64.7
V V V V Sn V V V Sn V V V V V V Sn V V Sn V V V V V V Sn Sn V V V V V V, P3m1, ×1, 18.05, +48.9
V V V Sn Sn V V V V V V V V V V V V V Sn V V V V V V Sn Sn V V V V V Sn, P3m1, ×1, 18.13, +64.8
V V V Sn Sn V V V V V V V V V V Sn V V V V V V V V V Sn Sn V Sn V V V V, P3m1, ×1, 18.05, +64.5
V V V V Sn V V V V V V V V V V Sn V V Sn V V V V V V Sn Sn V V Sn V V V, P3m1, ×1, 18.23, +75.6
V V V Sn V V V Sn V V V V V V V Sn V V Sn V V V V V V Sn Sn V V V V V V, P3m1, ×1, 18.23, +68.4
V V V Sn V V V V V V V V V V V Sn V V Sn V V V V Sn V Sn Sn V V V V V V, P3m1, ×1, 18.05, +65.0
Sn V V Sn Sn V V V V V V V V V V Sn V V V V V V V V V Sn Sn V V V V V V, P3m1, ×1, 18.24, +74.1
Sn V V V V V V Sn V V V V V V V Sn V V Sn V V V V V V Sn Sn V V V V V V, P3m1, ×1, 18.17, +70.2
V V V Sn Sn V V V V V V Sn V V V Sn V V Sn V V V V V V Sn V V V V V V V, P3m1, ×1, 18.11, +64.6
V V V Sn V V V V V V V V V V Sn Sn V V Sn V V V V V V Sn Sn V V V V V V, P3m1, ×1, 18.23, +74.1
V V Sn Sn Sn V V V V V V V V V V Sn V V V V V V V V V Sn Sn V V V V V V, P3m1, ×1, 18.05, +61.4
V V Sn V V V V Sn V V V V V V V Sn V V Sn V V V V V V Sn Sn V V V V V V, P3m1, ×1, 18.02, +94.3
V V V V Sn V V Sn V V V V V V V Sn V V Sn V V V Sn V V Sn V V V V V V V, P3m1, ×1, 18.06, +1.4
V V V Sn V V V V V V V V V V V Sn V V Sn V Sn V V V V Sn Sn V V V V V V, P3m1, ×1, 18.23, +76.3
V V V Sn V V V V V V V V V V V Sn V V Sn V V V Sn V V Sn Sn V V V V V V, P3m1, ×1, 18.24, +76.3
V V V Sn Sn V Sn V V V V V V V V Sn V V Sn V V V V V V V Sn V V V V V V, P3m1, ×1, 18.05, +64.5
V V V Sn Sn V V V V V V V V V V Sn V V Sn V V V V V V Sn V V V V Sn V V, P3m1, ×1, 18.04, +52.5
V V V Sn Sn Sn V V V V V V V V V Sn V V Sn V V V V V V Sn V V V V V V V, P3m1, ×1, 18.05, +61.8
V V V V Sn V V V V V V V V V V Sn V V Sn V V Sn V V V Sn Sn V V V V V V, P3m1, ×1, 18.11, +64.2
V V V Sn Sn V V V V V V V V Sn V Sn V V Sn V V V V V V V Sn V V V V V V, P3m1, ×1, 18.05, +61.4
V V V Sn Sn V V V V V V V V V V Sn V V V V V V V V Sn Sn Sn V V V V V V, P3m1, ×1, 18.03, +60.3
V V V Sn Sn V V V V V V V V V V Sn V V Sn V V V V V V Sn V V V V V V Sn, P3m1, ×1, 18.11, +63.9
V V V Sn Sn V V V V V V V V V V Sn V V Sn V V V V V V V Sn V V V V Sn V, P3m1, ×1, 18.11, +63.4
Sn V V Sn Sn V V V V V V V V V V V V V Sn V V V V V V Sn Sn V V V V V V, P3m1, ×1, 18.23, +76.4
V V V Sn V V V V V V V V V V V Sn V V Sn V V V V V V Sn Sn V V Sn V V V, P3m1, ×1, 18.24, +76.2
V V V V Sn V V Sn V V V V V V V Sn V V Sn V V V V V V Sn Sn V V V V V V, P3m1, ×1, 18.14, +35.4
V V V Sn Sn V V V V V V V V Sn V Sn V V Sn V V V V V V Sn V V V V V V V, P3m1, ×1, 18.02, +60.9
V V V V Sn V V V V V V V V V V Sn V V Sn Sn V V Sn V V Sn V V V V V V V, P3m1, ×1, 18.08, +83.9
V V V Sn Sn V V V V V V V V V Sn Sn V V V V V V V V V Sn V V V V Sn V V, P3m1, ×1, 18.08, +88.0
V V V Sn Sn V Sn V V V V V V V V Sn V V Sn V V V V V V Sn V V V V V V V, P3m1, ×1, 18.05, +64.9
V Sn V V Sn V V V V V V V V V V Sn V V Sn V V V V V V Sn Sn V V V V V V, P3m1, ×1, 18.08, +61.4
V V V Sn Sn Sn V V V V V V V V V Sn V V Sn V V V V V V V Sn V V V V V V, P3m1, ×1, 18.03, +60.4
V V V Sn Sn V V V V V V V V V V Sn V V Sn V V V V V V V Sn V V V Sn V V, P3m1, ×1, 18.05, +48.9
V V V Sn Sn V V V V V V V V V V Sn V V V V V V V V V Sn Sn V V V V V Sn, P3m1, ×1, 18.12, +64.2
V V V V Sn V V V V V V V V V V Sn V V Sn V V V V V V Sn Sn Sn V V V V V, P3m1, ×1, 18.03, +60.2
V V V Sn Sn V V V V V V Sn V V V V V V Sn V V V V V V Sn Sn V V V V V V, P3m1, ×1, 18.04, +47.6
Sn V V Sn V V V V V V V Sn V V V Sn V V V V V V V V V Sn Sn V V V V V V, P3m1, ×1, 18.15, +94.8
V V V Sn V V V V V V V V V V V Sn V V Sn Sn V V V V V Sn Sn V V V V V V, P3m1, ×1, 18.05, +49.5
V V Sn Sn Sn V V V V V V V V V V V V V Sn V V V V V V Sn Sn V V V V V V, P3m1, ×1, 18.02, +60.9
V V V V Sn V V V V V V V V V V Sn V V Sn V Sn V V V V Sn Sn V V V V V V, P3m1, ×1, 18.23, +76.0
V V V V Sn V V Sn V V Sn V V V V Sn V V Sn V V V V V V Sn V V V V V V V, P3m1, ×1, 18.20, +82.4, left the framework
Sn V V V V V V Sn V V V V V V V Sn V V Sn V V V Sn V V Sn V V V V V V V, P3m1, ×1, 18.13, +36.4
V V V V Sn V V V V V V V V V Sn Sn V V Sn V V V V V V Sn Sn V V V V V V, P3m1, ×1, 18.23, +75.7

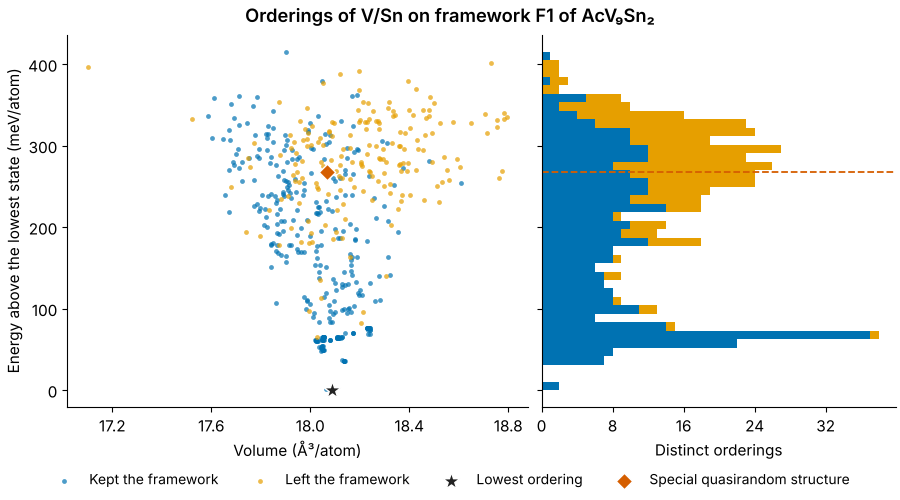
A sample of 511 orderings of V/Sn in the 36-atom cell of framework F1, weighted towards low energies, lies from +0.1 to +415.4 meV/atom once relaxed. The special quasirandom structure lies at +268.1. In 184 the atoms left the framework.
